# Infrared spectrum and reflectivity: Ca2Mn2Al6Fe5HgO20, polymorph F1

The nominal charges in Ca2Mn2Al6Fe5HgO20 are Ca +2, Mn +3, Al +3, Fe +2, Hg +2 and O -2.

Polymorph F1 of Ca2Mn2Al6Fe5HgO20 has several orderings, and each that is calculated stands for those nearest to it. At 300 K, ordering F1-2 (P1) stands for 95% of the polymorph. Orderings that stand for the other 5% weren't taken further.

## The lines

A vibration absorbs infrared light if it moves charge. Its dipole p is the sum over the atoms of the Born charge times the mass-weighted eigenvector over the root of the mass. The modes are from r²SCAN+rVV10 with a Hubbard U of 4.05 eV on Fe and 3.64 eV on Mn and the Born charges from HSE06, both in our DFT code. A line's strength, averaged over directions, is 974.88 |p|² in km/mol of cells, with p in e/√amu. For the strongest, at 330 cm⁻¹ (A), that is 974.88 × 1.07216 = 1045.2 km/mol, and the cell holds one formula unit.

The log of the vibrations tells of the spins and the U.

| cm⁻¹ | µm | Symmetry | Strength (km/mol per formula unit) | Share of all (%) | Share along x, y, z (%) | Kinetic energy and motion |
| --- | --- | --- | --- | --- | --- | --- |
| 46.9 | 213.4 | A | 5.48 | 0.0 | 37 0 63 | Hg 73% |
| 51.7 | 193.3 | A | 5.07 | 0.0 | 86 1 14 | Hg 68% |
| 66.6 | 150.1 | A | 6.28 | 0.0 | 4 62 34 | O 30%, Fe 29%, Al 17% |
| 67.8 | 147.5 | A | 11.6 | 0.0 | 33 65 1 | Hg 44%, Fe 19% |
| 73.9 | 135.3 | A | 6.71 | 0.0 | 2 63 34 | O 35%, Fe 32%, Al 18% |
| 91.0 | 109.9 | A | 54.3 | 0.2 | 41 20 39 | Fe 42%, Hg 23%, O 18% |
| 97.9 | 102.1 | A | 5.30 | 0.0 | 21 1 78 | Fe 48%, O 17% |
| 106.6 | 93.8 | A | 159 | 0.6 | 67 8 26 | O 57%, Ca 18% |
| 108.4 | 92.2 | A | 120 | 0.4 | 37 0 63 | Ca 63% |
| 126.1 | 79.3 | A | 116 | 0.4 | 44 18 38 | Ca 75% |
| 133.4 | 74.9 | A | 7.78 | 0.0 | 30 68 2 | Fe 88% |
| 152.6 | 65.5 | A | 8.65 | 0.0 | 56 41 2 | O 37%, Fe 30%, Ca 24% |
| 153.9 | 65.0 | A | 101 | 0.4 | 30 62 8 | Ca 32%, O 31%, Fe 25% |
| 162.6 | 61.5 | A | 63.9 | 0.2 | 18 64 18 | Mn 36%, O 23%, Ca 17% |
| 166.1 | 60.2 | A | 56.1 | 0.2 | 19 70 11 | O 38%, Mn 27%, Fe 23% |
| 167.2 | 59.8 | A | 35.6 | 0.1 | 15 58 27 | Fe 30%, Mn 30%, O 26% |
| 176.5 | 56.6 | A | 9.17 | 0.0 | 6 60 34 | Fe 47%, O 24% |
| 179.1 | 55.8 | A | 9.21 | 0.0 | 80 19 0 | Fe 40%, Ca 27%, O 20% |
| 181.3 | 55.2 | A | 121 | 0.4 | 31 52 17 | O 39%, Fe 25%, Ca 18% |
| 183.9 | 54.4 | A | 210 | 0.8 | 9 13 78 | Ca 33%, Fe 31%, O 19% |
| 192.6 | 51.9 | A | 126 | 0.5 | 5 0 94 | Mn 34%, Fe 27%, O 21% |
| 196.9 | 50.8 | A | 26.0 | 0.1 | 39 55 6 | Fe 36%, Mn 28% |
| 198.0 | 50.5 | A | 48.2 | 0.2 | 90 10 0 | Mn 38%, Fe 28%, O 17% |
| 199.6 | 50.1 | A | 93.7 | 0.3 | 1 16 83 | Mn 40%, Fe 22%, O 18% |
| 204.7 | 48.9 | A | 29.0 | 0.1 | 80 7 13 | Mn 33%, O 27%, Al 20% |
| 211.8 | 47.2 | A | 25.0 | 0.1 | 43 52 6 | Mn 42%, Fe 36% |
| 218.7 | 45.7 | A | 91.3 | 0.3 | 18 58 25 | Fe 34%, O 29% |
| 226.7 | 44.1 | A | 19.7 | 0.1 | 20 42 38 | O 35%, Fe 23%, Al 17% |
| 229.6 | 43.5 | A | 213 | 0.8 | 17 5 78 | O 42%, Al 18%, Mn 17% |
| 236.5 | 42.3 | A | 39.5 | 0.1 | 79 18 3 | O 42%, Fe 27%, Al 20% |
| 242.7 | 41.2 | A | 57.1 | 0.2 | 26 0 74 | O 54%, Al 33% |
| 246.4 | 40.6 | A | 159 | 0.6 | 2 4 95 | Al 33%, O 33%, Fe 18% |
| 255.9 | 39.1 | A | 74.5 | 0.3 | 57 4 39 | O 41%, Al 20%, Ca 18% |
| 262.9 | 38.0 | A | 151 | 0.6 | 3 0 97 | O 54%, Al 24% |
| 275.0 | 36.4 | A | 69.9 | 0.3 | 72 5 23 | O 52%, Ca 17%, Al 16% |
| 283.9 | 35.2 | A | 305 | 1.1 | 93 6 1 | O 39%, Al 34%, Fe 19% |
| 291.5 | 34.3 | A | 217 | 0.8 | 76 4 20 | O 42%, Fe 27%, Al 19% |
| 295.6 | 33.8 | A | 651 | 2.4 | 6 94 0 | O 38%, Fe 29%, Al 17% |
| 310.7 | 32.2 | A | 54.5 | 0.2 | 46 52 2 | O 91% |
| 316.0 | 31.6 | A | 102 | 0.4 | 54 2 44 | O 63%, Al 17%, Fe 16% |
| 323.7 | 30.9 | A | 890 | 3.3 | 9 90 1 | O 87% |
| 330.4 | 30.3 | A | 1045 | 3.8 | 48 28 24 | O 53%, Al 28%, Fe 16% |
| 336.6 | 29.7 | A | 392 | 1.4 | 27 72 1 | O 60%, Fe 20% |
| 338.2 | 29.6 | A | 742 | 2.7 | 82 1 17 | O 44%, Al 36%, Fe 17% |
| 341.3 | 29.3 | A | 240 | 0.9 | 74 19 7 | O 49%, Al 34% |
| 349.3 | 28.6 | A | 179 | 0.7 | 51 38 11 | O 70%, Al 18% |
| 355.1 | 28.2 | A | 237 | 0.9 | 81 1 18 | O 73%, Al 18% |
| 361.5 | 27.7 | A | 47.6 | 0.2 | 20 80 0 | O 94% |
| 366.3 | 27.3 | A | 283 | 1.0 | 32 40 28 | O 65%, Al 20% |
| 379.8 | 26.3 | A | 135 | 0.5 | 81 17 2 | O 80% |
| 381.6 | 26.2 | A | 353 | 1.3 | 63 0 37 | O 84% |
| 383.6 | 26.1 | A | 73.8 | 0.3 | 66 18 16 | O 77%, Al 17% |
| 385.8 | 25.9 | A | 529 | 1.9 | 0 6 94 | O 70%, Al 17% |
| 388.6 | 25.7 | A | 156 | 0.6 | 10 1 89 | O 83% |
| 395.6 | 25.3 | A | 2.83 | 0.0 | 96 0 4 | O 75% |
| 396.7 | 25.2 | A | 122 | 0.4 | 10 48 42 | Fe 44%, O 42% |
| 404.0 | 24.7 | A | 166 | 0.6 | 0 71 29 | O 66%, Al 18% |
| 407.7 | 24.5 | A | 624 | 2.3 | 0 99 0 | O 79%, Fe 15% |
| 415.0 | 24.1 | A | 251 | 0.9 | 25 45 30 | O 72%, Al 16% |
| 418.4 | 23.9 | A | 151 | 0.6 | 0 0 100 | O 77% |
| 426.8 | 23.4 | A | 144 | 0.5 | 91 0 9 | O 74%, Al 18% |
| 432.7 | 23.1 | A | 45.7 | 0.2 | 13 3 84 | O 61%, Al 22% |
| 439.9 | 22.7 | A | 807 | 3.0 | 0 97 3 | O 67%, Al 27% |
| 446.7 | 22.4 | A | 661 | 2.4 | 11 87 2 | O 48%, Al 36% |
| 449.8 | 22.2 | A | 283 | 1.0 | 76 12 12 | O 56%, Al 33% |
| 453.4 | 22.1 | A | 649 | 2.4 | 75 23 1 | O 60%, Al 28% |
| 457.8 | 21.8 | A | 556 | 2.0 | 55 45 0 | O 63%, Al 22% |
| 467.5 | 21.4 | A | 551 | 2.0 | 72 27 0 | O 76%, Al 18%; stretches Al–O |
| 471.6 | 21.2 | A | 74.4 | 0.3 | 0 97 3 | O 49%, Fe 26%, Al 22% |
| 476.7 | 21.0 | A | 1004 | 3.7 | 95 1 4 | O 51%, Al 43%; stretches Al–O |
| 484.8 | 20.6 | A | 335 | 1.2 | 0 30 70 | O 54%, Al 37%; stretches Al–O |
| 495.2 | 20.2 | A | 897 | 3.3 | 11 25 63 | O 73%, Al 20% |
| 499.9 | 20.0 | A | 432 | 1.6 | 20 58 22 | O 84% |
| 506.3 | 19.7 | A | 331 | 1.2 | 97 2 2 | O 88% |
| 519.5 | 19.2 | A | 584 | 2.1 | 4 10 86 | O 77%, Al 18% |
| 523.0 | 19.1 | A | 107 | 0.4 | 11 7 83 | O 77%, Al 18% |
| 528.1 | 18.9 | A | 30.6 | 0.1 | 23 75 2 | O 79%, Al 16% |
| 535.4 | 18.7 | A | 17.8 | 0.1 | 0 0 100 | O 77% |
| 547.1 | 18.3 | A | 25.1 | 0.1 | 0 43 56 | O 80% |
| 552.3 | 18.1 | A | 46.7 | 0.2 | 47 50 3 | O 83% |
| 563.7 | 17.7 | A | 165 | 0.6 | 0 100 0 | Al 55%, O 37%; stretches Al–O |
| 574.9 | 17.4 | A | 6.32 | 0.0 | 7 92 1 | O 78%, Al 20%; stretches Al–O |
| 585.8 | 17.1 | A | 929 | 3.4 | 1 97 3 | O 63%, Al 35%; stretches Al–O |
| 588.2 | 17.0 | A | 368 | 1.3 | 95 4 1 | O 91% |
| 588.4 | 17.0 | A | 206 | 0.8 | 4 68 28 | O 92% |
| 602.3 | 16.6 | A | 990 | 3.6 | 0 0 100 | O 80% |
| 606.8 | 16.5 | A | 64.2 | 0.2 | 6 29 65 | O 83% |
| 610.6 | 16.4 | A | 139 | 0.5 | 5 74 20 | O 82%; stretches Al–O |
| 615.7 | 16.2 | A | 317 | 1.2 | 98 0 1 | O 91%; stretches Al–O |
| 620.7 | 16.1 | A | 437 | 1.6 | 5 16 79 | O 70%, Al 26% |
| 635.4 | 15.7 | A | 98.7 | 0.4 | 0 35 65 | O 58%, Al 41%; stretches Al–O |
| 637.9 | 15.7 | A | 572 | 2.1 | 7 39 54 | O 62%, Al 34%; stretches Al–O |
| 658.1 | 15.2 | A | 764 | 2.8 | 94 5 0 | O 67%, Al 32%; stretches Al–O |
| 671.6 | 14.9 | A | 928 | 3.4 | 0 7 93 | O 78%, Al 17%; stretches Al–O |
| 692.3 | 14.4 | A | 505 | 1.8 | 99 1 0 | O 71%, Al 29%; stretches Al–O |
| 693.8 | 14.4 | A | 78.6 | 0.3 | 12 35 53 | O 89% |
| 703.4 | 14.2 | A | 331 | 1.2 | 36 63 1 | O 69%, Al 31%; stretches Al–O |
| 705.7 | 14.2 | A | 600 | 2.2 | 3 83 13 | O 73%, Al 26%; stretches Al–O |
| 718.8 | 13.9 | A | 635 | 2.3 | 74 26 0 | O 68%, Al 31%; stretches Al–O |
| 734.5 | 13.6 | A | 83.9 | 0.3 | 5 16 79 | O 97% |
| 742.2 | 13.5 | A | 249 | 0.9 | 45 55 0 | O 85%; stretches Al–O |
| 766.2 | 13.1 | A | 261 | 1.0 | 5 15 80 | O 82%, Al 17%; stretches Al–O |
| 784.1 | 12.8 | A | 28.9 | 0.1 | 19 17 64 | O 82%, Al 16%; stretches Al–O |
| 894.1 | 11.2 | A | 413 | 1.5 | 2 5 93 | O 74%, Al 25%; stretches Al–O |
| 948.5 | 10.5 | A | 290 | 1.1 | 1 3 95 | O 77%, Al 23%; stretches Al–O |

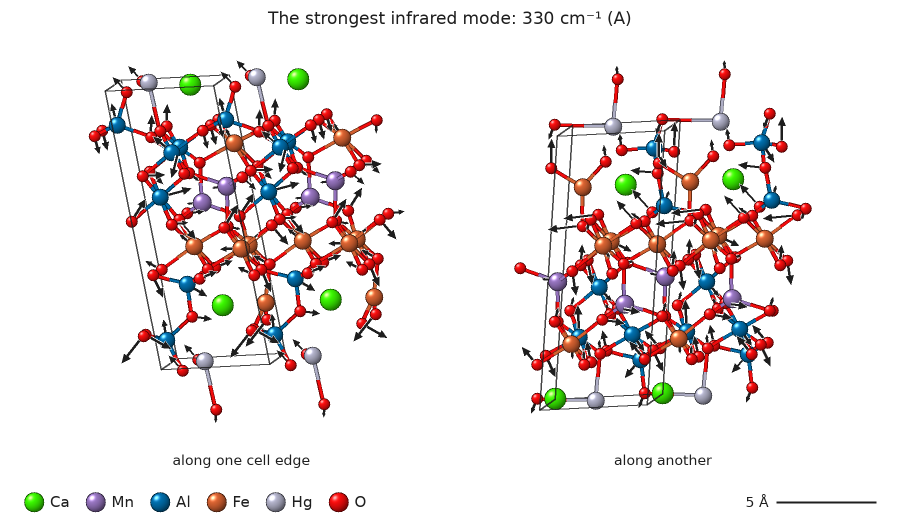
The strongest infrared mode of ordering F1-2 (P1), at 330 cm⁻¹ (A). Its kinetic energy and motion: O 53%, Al 28%, Fe 16%. The arrows give the atoms' displacements, much enlarged and seen along two edges of the cell. Those under 15% of the largest are left out.

## The spectrum

A line's oscillator tensor is S(αβ) = 4π(e²/4πε₀) p(α) p(β)/V, with e²/4πε₀ = 14.400 eV Å and V = 416.71 Å³, times 521.47² to put it in cm⁻². With ε∞, from the permittivity's run, in the last row:

| cm⁻¹ | S xx | yy | zz | yz | xz | xy |
| --- | --- | --- | --- | --- | --- | --- |
| 46.9 | 245 | 3 | 416 | -37 | -319 | 28 |
| 51.7 | 526 | 4 | 83 | 18 | -210 | -45 |
| 66.6 | 31 | 473 | 257 | 348 | 90 | 122 |
| 67.8 | 471 | 920 | 18 | 127 | 91 | 658 |
| 73.9 | 19 | 514 | 280 | 379 | 72 | 98 |
| 91.0 | 2714 | 1297 | 2566 | -1824 | -2639 | 1876 |
| 97.9 | 134 | 8 | 500 | -63 | -259 | 33 |
| 106.6 | 12797 | 1463 | 4963 | -2695 | -7970 | 4327 |
| 108.4 | 5335 | 2 | 9163 | 140 | -6992 | -107 |
| 126.1 | 6178 | 2502 | 5357 | -3661 | 5753 | -3932 |
| 133.4 | 280 | 644 | 19 | 110 | 72 | 425 |
| 152.6 | 591 | 431 | 25 | 105 | 123 | 505 |
| 153.9 | 3645 | 7653 | 977 | -2734 | 1887 | -5281 |
| 162.6 | 1364 | 4965 | 1407 | -2643 | 1385 | -2602 |
| 166.1 | 1301 | 4742 | 757 | 1895 | 992 | 2483 |
| 167.2 | 645 | 2511 | 1157 | 1704 | -864 | -1273 |
| 176.5 | 69 | 664 | 378 | 501 | -161 | -214 |
| 179.1 | 898 | 215 | 2 | 22 | 45 | 440 |
| 181.3 | 4559 | 7623 | 2477 | 4345 | 3360 | 5895 |
| 183.9 | 2294 | 3414 | 19761 | 8214 | -6733 | -2799 |
| 192.6 | 818 | 22 | 14379 | -561 | 3429 | -134 |
| 196.9 | 1240 | 1731 | 174 | 550 | 465 | 1465 |
| 198.0 | 5237 | 599 | 5 | 52 | -154 | -1772 |
| 199.6 | 102 | 1784 | 9462 | 4108 | 982 | 426 |
| 204.7 | 2801 | 255 | 451 | 340 | -1124 | -846 |
| 211.8 | 1297 | 1563 | 171 | 518 | -472 | -1424 |
| 218.7 | 1952 | 6383 | 2722 | 4168 | -2305 | -3530 |
| 226.7 | 475 | 1004 | 903 | 952 | -655 | -691 |
| 229.6 | 4459 | 1193 | 20143 | -4902 | 9477 | -2306 |
| 236.5 | 3806 | 858 | 124 | 326 | -687 | -1807 |
| 242.7 | 1786 | 15 | 5113 | 273 | 3022 | 161 |
| 246.4 | 319 | 720 | 18193 | -3620 | -2408 | 479 |
| 255.9 | 5128 | 369 | 3531 | 1142 | 4255 | 1376 |
| 262.9 | 576 | 4 | 17748 | -276 | 3198 | -50 |
| 275.0 | 6084 | 414 | 1969 | 903 | -3461 | -1587 |
| 283.9 | 34469 | 2198 | 324 | -845 | -3344 | 8704 |
| 291.5 | 20028 | 978 | 5332 | -2284 | 10334 | -4426 |
| 295.6 | 5092 | 73690 | 29 | -1453 | 382 | -19371 |
| 310.7 | 3020 | 3446 | 134 | 680 | -637 | -3226 |
| 316.0 | 6679 | 299 | 5413 | 1273 | 6013 | 1414 |
| 323.7 | 10045 | 97179 | 619 | -7758 | -2494 | 31243 |
| 330.4 | 60986 | 35029 | 30590 | -32734 | 43192 | -46220 |
| 336.6 | 12653 | 34294 | 579 | 4458 | 2708 | 20831 |
| 338.2 | 74057 | 944 | 14851 | -3745 | -33163 | 8363 |
| 341.3 | 21570 | 5488 | 2033 | 3341 | 6623 | 10880 |
| 349.3 | 11028 | 8191 | 2432 | -4463 | 5179 | -9504 |
| 355.1 | 23221 | 252 | 5195 | -1144 | -10984 | 2419 |
| 361.5 | 1139 | 4621 | 9 | -200 | 99 | -2294 |
| 366.3 | 10805 | 13701 | 9747 | -11556 | -10262 | 12167 |
| 379.8 | 13190 | 2850 | 343 | -989 | 2128 | -6131 |
| 381.6 | 26941 | 0 | 15874 | 52 | -20680 | -67 |
| 383.6 | 5936 | 1600 | 1398 | -1496 | -2881 | 3082 |
| 385.8 | 35 | 3618 | 60481 | 14792 | 1446 | 354 |
| 388.6 | 1824 | 239 | 16830 | -2006 | 5540 | -660 |
| 395.6 | 328 | 0 | 15 | -2 | -69 | 9 |
| 396.7 | 1535 | 7057 | 6142 | 6583 | -3070 | -3291 |
| 404.0 | 40 | 14231 | 5829 | -9108 | 482 | -754 |
| 407.7 | 324 | 75003 | 213 | 4001 | 263 | 4929 |
| 415.0 | 7558 | 13644 | 9177 | -11189 | -8328 | 10155 |
| 418.4 | 0 | 42 | 18253 | 880 | -45 | -2 |
| 426.8 | 15963 | 16 | 1495 | 153 | -4886 | -500 |
| 432.7 | 734 | 152 | 4648 | 839 | -1848 | -334 |
| 439.9 | 0 | 94752 | 2940 | 16691 | 21 | 121 |
| 446.7 | 9021 | 69510 | 1562 | 10420 | 3754 | 25040 |
| 449.8 | 25921 | 4170 | 4194 | 4182 | -10426 | -10396 |
| 453.4 | 59250 | 18296 | 1103 | -4491 | 8083 | -32925 |
| 457.8 | 37160 | 30184 | 8 | -490 | -543 | 33491 |
| 467.5 | 48381 | 18311 | 70 | -1131 | 1839 | -29764 |
| 471.6 | 27 | 8710 | 278 | -1555 | -87 | 488 |
| 476.7 | 115775 | 1057 | 4782 | 2249 | -23529 | -11064 |
| 484.8 | 31 | 12223 | 28343 | 18613 | 931 | 611 |
| 495.2 | 12233 | 27485 | 68972 | 43539 | 29048 | 18337 |
| 499.9 | 10658 | 30280 | 11438 | -18610 | -11041 | 17964 |
| 506.3 | 38732 | 787 | 609 | -693 | 4858 | -5523 |
| 519.5 | 2597 | 7072 | 61060 | -20781 | 12592 | -4285 |
| 523.0 | 1371 | 885 | 10735 | 3083 | -3837 | -1102 |
| 528.1 | 847 | 2790 | 73 | -451 | -248 | 1537 |
| 535.4 | 2 | 6 | 2153 | -118 | -71 | 4 |
| 547.1 | 15 | 1309 | 1712 | 1497 | 160 | 139 |
| 552.3 | 2686 | 2817 | 157 | 666 | -650 | -2751 |
| 563.7 | 3 | 19968 | 22 | 663 | -8 | -252 |
| 574.9 | 52 | 707 | 6 | 64 | 18 | 193 |
| 585.8 | 751 | 108735 | 3060 | -18239 | 1516 | -9035 |
| 588.2 | 42325 | 1919 | 272 | -722 | -3391 | 9012 |
| 588.4 | 947 | 16884 | 7064 | 10921 | -2586 | -3998 |
| 602.3 | 290 | 287 | 119373 | 5854 | 5883 | 288 |
| 606.8 | 494 | 2242 | 5042 | 3362 | -1579 | -1053 |
| 610.6 | 922 | 12453 | 3436 | -6541 | -1780 | 3389 |
| 615.7 | 37788 | 132 | 497 | -256 | 4332 | -2232 |
| 620.7 | 2693 | 8335 | 41862 | 18680 | -10618 | -4738 |
| 635.4 | 32 | 4165 | 7757 | 5684 | -497 | -364 |
| 637.9 | 4693 | 27037 | 37611 | -31888 | 13286 | -11265 |
| 658.1 | 87321 | 5072 | 185 | -970 | -4023 | 21044 |
| 671.6 | 536 | 7456 | 104376 | -27897 | 7478 | -1999 |
| 692.3 | 60791 | 326 | 55 | -134 | -1830 | 4452 |
| 693.8 | 1103 | 3365 | 5053 | -4124 | 2360 | -1926 |
| 703.4 | 14453 | 25180 | 414 | -3227 | -2445 | 19077 |
| 705.7 | 2489 | 60358 | 9772 | 24286 | 4931 | 12256 |
| 718.8 | 56930 | 19874 | 104 | -1438 | 2434 | -33637 |
| 734.5 | 459 | 1648 | 8054 | -3643 | 1923 | -870 |
| 742.2 | 13603 | 16426 | 74 | -1101 | 1002 | -14948 |
| 766.2 | 1535 | 4746 | 25387 | 10976 | -6242 | -2699 |
| 784.1 | 662 | 605 | 2229 | -1161 | -1214 | 633 |
| 894.1 | 932 | 2733 | 46348 | 11255 | 6573 | 1596 |
| 948.5 | 508 | 1168 | 33490 | -6253 | -4126 | 770 |
| ε∞ | 4.038 | 4.087 | 4.017 | -0.028 | 0.008 | -0.003 |

Each line is a damped oscillator, which adds S/(ω₀² − ω² − iγω) to ε∞. A harmonic calculation gives no γ, so for drawing and tabulating the curves it is set to 3 cm⁻¹ plus 2% of ω₀, which is a setting and not a result. The peaks' heights rest on that, and their areas don't. With the complex index N = √ε, the reflectivity at normal incidence is |(N − 1)/(N + 1)|² and the absorption coefficient is 4πω Im N, with ω in cm⁻¹. Where a line is strong enough for its longitudinal frequency to lie well above it compared with the damping, the real part of the permittivity along its polarisation is negative over much of the range between the two, so light of that polarisation is strongly reflected there (a reststrahlen band), with a peak reflectivity that depends on the assumed damping. The permittivity has off-diagonal entries, which mix the polarisations, so these curves from its diagonal are approximate.

| cm⁻¹ | ε xx (real, imaginary) | ε yy (real, imaginary) | ε zz (real, imaginary) | Reflectivity along x, y, z (%) | Mean absorption (cm⁻¹) |
| --- | --- | --- | --- | --- | --- |
| 15 | 13.77, 0.04 | 12.42, 0.02 | 12.44, 0.03 | 33.1 31.1 31.2 | 0.784 |
| 30 | 14.14, 0.10 | 12.59, 0.05 | 12.76, 0.09 | 33.6 31.4 31.7 | 4.05 |
| 45 | 15.55, 1.04 | 12.98, 0.11 | 14.10, 1.36 | 35.5 32.0 33.7 | 62.0 |
| 60 | 14.41, 0.48 | 14.19, 0.51 | 13.32, 0.35 | 34.0 33.7 32.5 | 44.8 |
| 75 | 15.42, 0.64 | 11.33, 1.78 | 13.89, 1.13 | 35.3 29.7 33.4 | 156 |
| 90 | 19.68, 6.31 | 13.68, 2.84 | 17.63, 5.88 | 41.4 33.6 39.4 | 669 |
| 105 | 27.34, 21.20 | 13.93, 2.29 | 23.22, 13.22 | 52.4 33.7 47.0 | 1554 |
| 120 | 9.45, 3.02 | 14.34, 1.01 | 9.39, 2.64 | 27.4 34.0 27.0 | 525 |
| 135 | 7.72, 1.65 | 13.25, 1.49 | 8.17, 1.22 | 22.8 32.6 23.5 | 403 |
| 150 | 12.89, 2.47 | 18.94, 4.22 | 12.26, 1.15 | 32.4 39.9 31.0 | 621 |
| 165 | 11.06, 3.26 | 11.91, 9.91 | 14.16, 3.39 | 30.2 38.0 34.5 | 1570 |
| 180 | 13.38, 5.57 | 12.84, 8.13 | 21.80, 10.26 | 35.0 36.8 44.7 | 2188 |
| 195 | 12.82, 4.38 | 10.62, 2.86 | 4.27, 11.84 | 33.4 29.2 40.1 | 2514 |
| 210 | 10.58, 2.41 | 11.91, 2.26 | 6.74, 2.62 | 28.8 30.9 21.8 | 1046 |
| 225 | 13.06, 2.48 | 10.54, 2.38 | 13.59, 6.62 | 32.6 28.7 36.0 | 1488 |
| 240 | 12.05, 2.94 | 12.25, 1.17 | 9.79, 6.62 | 31.4 31.0 32.2 | 1603 |
| 255 | 14.84, 3.65 | 14.66, 1.10 | 5.37, 5.88 | 35.4 34.4 26.9 | 1872 |
| 270 | 18.83, 3.59 | 18.28, 1.63 | 2.14, 3.37 | 39.6 38.7 17.5 | 1769 |
| 285 | 14.29, 17.19 | 25.41, 6.16 | 6.31, 1.80 | 46.4 45.6 19.7 | 3545 |
| 300 | 9.98, 5.42 | 5.35, 16.41 | 7.38, 1.41 | 30.8 46.2 21.9 | 4434 |
| 315 | 19.76, 7.66 | 22.94, 11.40 | 10.84, 3.43 | 42.1 46.0 30.0 | 3324 |
| 330 | 22.48, 29.95 | -0.74, 27.45 | 10.57, 11.80 | 55.7 59.1 39.7 | 11216 |
| 345 | -8.62, 18.69 | -4.21, 8.70 | 4.81, 4.43 | 63.0 52.7 22.5 | 10671 |
| 360 | -3.00, 8.60 | 3.78, 5.30 | 8.77, 3.71 | 48.6 24.7 27.0 | 6399 |
| 375 | 4.52, 7.55 | 5.79, 3.69 | 13.48, 6.59 | 31.0 22.0 35.9 | 4819 |
| 390 | -1.44, 5.16 | 11.13, 4.86 | -3.21, 15.47 | 38.9 31.7 54.0 | 9212 |
| 405 | 4.54, 2.53 | 14.08, 19.26 | 1.27, 4.90 | 16.8 48.1 26.0 | 7058 |
| 420 | 8.17, 4.09 | 3.64, 7.73 | 0.87, 6.14 | 26.6 31.8 31.4 | 6851 |
| 435 | 11.06, 5.05 | 16.72, 15.91 | 2.85, 2.74 | 31.8 45.9 14.6 | 5953 |
| 450 | 15.45, 19.58 | -6.35, 21.33 | 4.59, 2.44 | 48.5 61.0 16.7 | 12274 |
| 465 | 4.22, 18.08 | -6.41, 9.74 | 7.30, 1.91 | 48.7 59.2 22.1 | 11754 |
| 480 | -11.70, 19.03 | -2.60, 5.43 | 10.87, 6.07 | 67.0 45.7 32.7 | 14256 |
| 495 | -4.74, 7.65 | -0.91, 9.22 | 5.10, 14.32 | 54.8 43.0 43.5 | 14772 |
| 510 | -7.42, 6.73 | -3.92, 3.50 | 3.19, 6.17 | 65.7 58.6 27.7 | 13814 |
| 525 | -4.12, 2.18 | -1.26, 2.38 | -3.00, 7.78 | 68.9 37.2 48.2 | 12937 |
| 540 | -1.38, 1.15 | 1.29, 1.56 | 0.27, 2.12 | 50.9 8.1 17.7 | 6413 |
| 555 | 0.40, 1.19 | 3.83, 2.71 | 2.89, 1.33 | 10.7 15.9 9.1 | 3934 |
| 570 | 2.45, 1.36 | 4.79, 4.52 | 5.48, 1.53 | 8.0 22.8 17.2 | 4031 |
| 585 | 3.85, 5.00 | 2.87, 15.09 | 8.71, 3.90 | 23.7 46.1 27.1 | 10423 |
| 600 | 1.41, 2.78 | -3.89, 4.52 | 8.29, 13.91 | 15.5 54.8 42.1 | 12891 |
| 615 | 2.10, 5.23 | -1.60, 3.26 | 0.09, 7.77 | 25.6 39.4 37.7 | 12640 |
| 630 | 1.65, 2.34 | 0.10, 2.92 | 0.15, 5.71 | 12.5 22.9 32.4 | 9594 |
| 645 | 4.32, 3.29 | -1.26, 2.53 | -1.00, 4.20 | 18.6 36.8 34.7 | 10281 |
| 660 | 0.20, 8.61 | 0.34, 1.65 | 3.01, 4.25 | 39.2 14.3 21.0 | 10837 |
| 675 | 0.56, 3.10 | 1.35, 1.70 | -3.36, 8.74 | 20.8 8.9 49.9 | 12158 |
| 690 | 2.12, 6.41 | 3.40, 2.59 | -2.52, 2.51 | 29.6 14.8 51.9 | 11348 |
| 705 | -0.74, 4.70 | 0.99, 7.88 | -1.20, 1.87 | 34.0 35.8 38.6 | 14266 |
| 720 | -2.11, 5.62 | -2.30, 3.72 | -0.30, 0.96 | 43.0 45.0 25.7 | 14022 |
| 735 | -2.13, 2.16 | -1.06, 1.94 | 0.41, 1.16 | 50.1 35.9 10.4 | 10861 |
| 750 | -1.74, 1.24 | -1.17, 1.29 | 1.07, 0.87 | 55.8 43.9 3.6 | 9405 |
| 765 | -0.77, 0.62 | -0.39, 0.81 | 1.10, 2.07 | 50.3 30.5 12.0 | 8096 |
| 780 | -0.17, 0.37 | 0.03, 0.41 | 0.44, 0.88 | 33.7 20.1 8.0 | 4886 |
| 795 | 0.28, 0.24 | 0.48, 0.24 | 0.96, 0.40 | 9.0 3.8 1.0 | 1933 |
| 810 | 0.66, 0.17 | 0.84, 0.17 | 1.44, 0.25 | 1.3 0.4 1.1 | 1017 |
| 825 | 0.95, 0.14 | 1.13, 0.13 | 1.82, 0.21 | 0.1 0.2 2.3 | 719 |
| 840 | 1.19, 0.11 | 1.36, 0.11 | 2.17, 0.21 | 0.3 0.6 3.8 | 600 |
| 855 | 1.40, 0.10 | 1.56, 0.10 | 2.54, 0.28 | 0.7 1.3 5.4 | 594 |
| 870 | 1.58, 0.09 | 1.74, 0.10 | 3.02, 0.50 | 1.3 1.9 7.6 | 785 |
| 885 | 1.74, 0.10 | 1.91, 0.15 | 3.53, 1.54 | 1.9 2.6 11.6 | 1821 |
| 900 | 1.83, 0.10 | 1.90, 0.17 | 1.43, 2.00 | 2.3 2.6 10.7 | 3076 |
| 915 | 1.95, 0.07 | 2.03, 0.09 | 1.75, 0.70 | 2.8 3.1 3.4 | 1199 |
| 930 | 2.07, 0.06 | 2.16, 0.07 | 2.40, 0.66 | 3.2 3.6 5.5 | 995 |
| 945 | 2.17, 0.07 | 2.25, 0.10 | 2.41, 1.61 | 3.7 4.0 8.9 | 2174 |
| 960 | 2.24, 0.05 | 2.30, 0.07 | 1.33, 0.86 | 4.0 4.2 3.4 | 1584 |
| 975 | 2.33, 0.04 | 2.39, 0.04 | 1.71, 0.31 | 4.3 4.6 2.1 | 591 |
| 990 | 2.40, 0.04 | 2.47, 0.04 | 1.99, 0.16 | 4.7 4.9 3.0 | 336 |
| 1005 | 2.48, 0.03 | 2.54, 0.03 | 2.19, 0.11 | 5.0 5.3 3.8 | 238 |
| 1020 | 2.54, 0.03 | 2.61, 0.03 | 2.33, 0.08 | 5.2 5.5 4.3 | 188 |
| 1035 | 2.60, 0.03 | 2.67, 0.03 | 2.44, 0.06 | 5.5 5.8 4.8 | 158 |
| 1050 | 2.66, 0.02 | 2.72, 0.02 | 2.54, 0.05 | 5.7 6.0 5.2 | 137 |
| 1065 | 2.71, 0.02 | 2.78, 0.02 | 2.62, 0.04 | 6.0 6.2 5.6 | 122 |
| 1080 | 2.76, 0.02 | 2.83, 0.02 | 2.69, 0.04 | 6.2 6.5 5.9 | 110 |
| 1095 | 2.81, 0.02 | 2.87, 0.02 | 2.75, 0.03 | 6.4 6.6 6.1 | 100 |
| 1110 | 2.85, 0.02 | 2.91, 0.02 | 2.81, 0.03 | 6.6 6.8 6.4 | 92.2 |

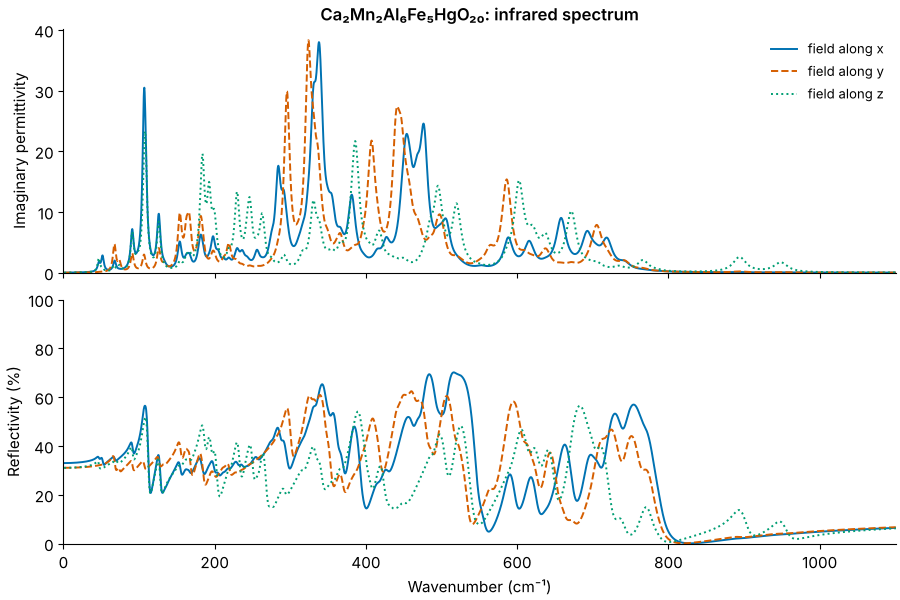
The imaginary permittivity (top) and the reflectivity at normal incidence (bottom) of ordering F1-2 (P1), for light polarised along each Cartesian axis. Each line has an assumed width of 3 cm⁻¹ plus 2% of its frequency.

Without damping, the widest bands of negative permittivity are 520–547 cm⁻¹ along x; 742–762 cm⁻¹ along y; 672–692 cm⁻¹ along z. The widest bands were found on a grid that stops at some weak modes' narrow breaks and steps over others; with no break under 0.5 cm⁻¹ ending one, the widest is 586–606 cm⁻¹ along y; only bands with an end that moves by over 3% are named, and only for this ordering.

## Error bars

The whole strength is 27326 ± 6 km/mol per formula unit. Worked out again, it changes by 6.0 with the field's response from the other k-mesh.

The error bars are numerical, and rounded up. They leave out the functional's own error, which is usually the larger, and all effects of temperature.

## Limits

Widths are assumed. Overtones, combinations, free carriers and the shifts that a powder's grains cause are left out.
